# Thermal conductivity of the lattice: CaNi5Sn3, polymorph S1

The DFT runs are in VASP (r²SCAN+rVV10).

CaNi5Sn3 is treated as an alloy, with no charges.

The phonons here are calculated in the learned interatomic potential that was used for the structure search.

Phonons carry heat in two ways. Each mode travels as a particle until it is scattered, which gives κ = Σ c·v·v·τ/V from its heat capacity c, group velocity v and lifetime τ. Where branches lie closer together than their widths, heat also passes between them like a wave. That second part, the coherence, comes from the terms of the Green–Kubo formula that join two different branches at one wave vector, each weighted by a Lorentzian of their difference in frequency with the sum of their widths. It is negligible in simple crystals, but its share grows with temperature, and it can dominate in large or soft cells. Both need the modes' widths, and so the cubic part of the energy.

## Polymorph S1

The structure (18 atoms in the primitive cell) is at rest in the potential, and its harmonic constants come from a supercell of 2520 atoms.

### How anharmonic it is

Six supercells were drawn at each temperature from the harmonic phonons' own distribution of displacements, with zero-point motion and without modes under 0.3 THz. The measure is the rms of the force that the harmonic constants miss, over the rms of the whole force. The test's supercell is smaller than the phonons', and has harmonic constants of its own. Perturbation theory is taken here to be rough where that passes 0.4.

| T (K) | All atoms | Ca | Ni | Sn |
| --- | --- | --- | --- | --- |
| 100 | 0.145 | 0.100 | 0.146 | 0.148 |
| 300 | 0.230 | 0.158 | 0.227 | 0.241 |
| 600 | 0.318 | 0.229 | 0.318 | 0.330 |

### Third-order force constants

Each atom of the primitive cell was moved by ±0.03 Å along each axis, together with each atom within 5.69 Å of it, in a supercell of 108 atoms. That took 30,888 supercells. From the force F on a third atom, Φ = −[F(+,+) − F(+,−) − F(−,+) + F(−,−)]/(4h²), where h is the step. The constants were kept for the 22,884 ordered sets of three atoms, the first in the primitive cell, that all lie within that range of one another. They should not depend on the order of the three, and averaging over the orders changed them by 1.04%. They should also sum to zero over any one atom, since moving the whole crystal costs nothing. The cut-off breaks that rule slightly, and restoring it changed them by 0.98%.

### Widths

A mode decays into two others, or merges with one, at a rate given by the golden rule, and its width is that rate over 2π. The sum runs over a mesh of 396 wave vectors, of which 42 are distinct, with tetrahedra for the conservation of energy. Natural isotopes add a width that doesn't depend on temperature. Widths here are full widths in THz, and a lifetime is τ = 1/(2π × width). These are the optical modes at Γ. The rule fails for a mode that is wider than its frequency, and overstates the isotopes' width in a flat branch. Modes within 0.005 THz, as those are that symmetry makes equal, share their mean width.

| Mode | THz | Width at 100 K | 300 K | 600 K | From isotopes | Lifetime at 300 K (ps) |
| --- | --- | --- | --- | --- | --- | --- |
| 4 | 2.19 | 0.0078 | 0.0300 | 0.0616 | 0.0008 | 5.16 |
| 5 | 2.19 | 0.0078 | 0.0300 | 0.0616 | 0.0008 | 5.16 |
| 6 | 2.48 | 0.0086 | 0.0351 | 0.0725 | 0.0004 | 4.48 |
| 7 | 2.48 | 0.0086 | 0.0351 | 0.0725 | 0.0004 | 4.48 |
| 8 | 2.59 | 0.0096 | 0.0372 | 0.0765 | 0.0076 | 3.55 |
| 9 | 2.78 | 0.0069 | 0.0289 | 0.0598 | 0.0011 | 5.31 |
| 10 | 2.79 | 0.0115 | 0.0478 | 0.0989 | 0.0028 | 3.15 |
| 11 | 2.79 | 0.0115 | 0.0478 | 0.0989 | 0.0028 | 3.15 |
| 12 | 2.87 | 0.0119 | 0.0480 | 0.0991 | 0.0014 | 3.22 |
| 13 | 2.87 | 0.0119 | 0.0480 | 0.0991 | 0.0014 | 3.22 |
| 14 | 3.04 | 0.0144 | 0.0571 | 0.1176 | 0.0004 | 2.77 |
| 15 | 3.05 | 0.0113 | 0.0448 | 0.0922 | 0.0008 | 3.49 |
| 16 | 3.51 | 0.0065 | 0.0262 | 0.0540 | 0.0022 | 5.61 |
| 17 | 3.60 | 0.0144 | 0.0514 | 0.1048 | 0.0021 | 2.97 |
| 18 | 3.67 | 0.0169 | 0.0607 | 0.1240 | 0.0020 | 2.54 |
| 19 | 3.67 | 0.0169 | 0.0607 | 0.1240 | 0.0020 | 2.54 |
| 20 | 4.13 | 0.0188 | 0.0760 | 0.1572 | 0.0054 | 1.96 |
| 21 | 4.13 | 0.0188 | 0.0760 | 0.1572 | 0.0054 | 1.96 |
| 22 | 4.45 | 0.0081 | 0.0272 | 0.0552 | 0.0005 | 5.74 |
| 23 | 4.45 | 0.0081 | 0.0272 | 0.0552 | 0.0005 | 5.74 |
| 24 | 4.68 | 0.0173 | 0.0555 | 0.1120 | 0.0031 | 2.72 |
| 25 | 4.68 | 0.0173 | 0.0555 | 0.1120 | 0.0031 | 2.72 |
| 26 | 4.79 | 0.0111 | 0.0349 | 0.0702 | 0.0098 | 3.56 |
| 27 | 4.96 | 0.0243 | 0.0772 | 0.1557 | 0.0051 | 1.93 |
| 28 | 4.96 | 0.0243 | 0.0772 | 0.1557 | 0.0051 | 1.93 |
| 29 | 5.00 | 0.0369 | 0.1157 | 0.2330 | 0.0151 | 1.22 |
| 30 | 5.02 | 0.0162 | 0.0564 | 0.1148 | 0.0078 | 2.48 |
| 31 | 5.02 | 0.0162 | 0.0564 | 0.1148 | 0.0078 | 2.48 |
| 32 | 5.36 | 0.0207 | 0.0583 | 0.1160 | 0.0064 | 2.46 |
| 33 | 5.36 | 0.0207 | 0.0583 | 0.1160 | 0.0064 | 2.46 |
| 34 | 5.70 | 0.0219 | 0.0609 | 0.1209 | 0.0063 | 2.37 |
| 35 | 5.70 | 0.0219 | 0.0609 | 0.1209 | 0.0063 | 2.37 |
| 36 | 5.74 | 0.0242 | 0.0700 | 0.1396 | 0.0077 | 2.05 |
| 37 | 5.84 | 0.0404 | 0.1139 | 0.2267 | 0.0078 | 1.31 |
| 38 | 5.84 | 0.0404 | 0.1139 | 0.2267 | 0.0078 | 1.31 |
| 39 | 5.95 | 0.0235 | 0.0668 | 0.1331 | 0.0012 | 2.34 |
| 40 | 6.05 | 0.0235 | 0.0728 | 0.1463 | 0.0028 | 2.11 |
| 41 | 6.15 | 0.0479 | 0.1294 | 0.2562 | 0.0113 | 1.13 |
| 42 | 6.44 | 0.0307 | 0.0813 | 0.1605 | 0.0068 | 1.81 |
| 43 | 6.47 | 0.0345 | 0.0915 | 0.1807 | 0.0077 | 1.60 |
| 44 | 6.47 | 0.0345 | 0.0915 | 0.1807 | 0.0077 | 1.60 |
| 45 | 6.97 | 0.0390 | 0.1004 | 0.1975 | 0.0069 | 1.48 |
| 46 | 6.97 | 0.0390 | 0.1004 | 0.1975 | 0.0069 | 1.48 |
| 47 | 7.00 | 0.0583 | 0.1496 | 0.2941 | 0.0245 | 0.914 |
| 48 | 7.00 | 0.0583 | 0.1496 | 0.2941 | 0.0245 | 0.914 |
| 49 | 7.32 | 0.0427 | 0.1079 | 0.2117 | 0.0064 | 1.39 |
| 50 | 7.32 | 0.0427 | 0.1079 | 0.2117 | 0.0064 | 1.39 |
| 51 | 7.87 | 0.0631 | 0.1564 | 0.3063 | 0.1196 | 0.577 |
| 52 | 7.87 | 0.0631 | 0.1564 | 0.3063 | 0.1196 | 0.577 |
| 53 | 8.09 | 0.2023 | 0.4910 | 0.9589 | 0.0117 | 0.317 |
| 54 | 8.14 | 0.0570 | 0.1401 | 0.2740 | 0.0028 | 1.11 |

Over the whole mesh at 300 K, with the branches numbered by frequency and the means weighted by heat capacity:

| Branch | Mean THz | Heat capacity (kJ/(m³ K)) | Mean speed (km/s) | Mean width (THz) | Particle conductivity (mW/(m K)) |
| --- | --- | --- | --- | --- | --- |
| 1 | 1.58 | 46.3 | 1.191 | 0.0324 | 352.5 |
| 2 | 1.61 | 46.3 | 1.182 | 0.0334 | 366.6 |
| 3 | 2.06 | 46.1 | 1.094 | 0.0314 | 426.6 |
| 4 | 2.18 | 46.2 | 0.786 | 0.0349 | 57.8 |
| 5 | 2.31 | 46.1 | 0.695 | 0.0367 | 57.9 |
| 6 | 2.39 | 46.1 | 0.724 | 0.0372 | 47.7 |
| 7 | 2.50 | 46.0 | 0.622 | 0.0370 | 34.4 |
| 8 | 2.60 | 46.0 | 0.467 | 0.0384 | 19.0 |
| 9 | 2.71 | 45.9 | 0.443 | 0.0439 | 22.1 |
| 10 | 2.81 | 45.9 | 0.486 | 0.0411 | 31.9 |
| 11 | 2.91 | 45.8 | 0.407 | 0.0411 | 17.5 |
| 12 | 3.04 | 45.8 | 0.536 | 0.0464 | 26.4 |
| 13 | 3.19 | 45.7 | 0.468 | 0.0474 | 16.7 |
| 14 | 3.29 | 45.6 | 0.557 | 0.0472 | 20.3 |
| 15 | 3.36 | 45.6 | 0.416 | 0.0482 | 10.8 |
| 16 | 3.51 | 45.5 | 0.496 | 0.0573 | 13.3 |
| 17 | 3.61 | 45.4 | 0.262 | 0.0808 | 3.1 |
| 18 | 3.73 | 45.3 | 0.340 | 0.0632 | 6.7 |
| 19 | 3.94 | 45.2 | 0.350 | 0.0755 | 5.7 |
| 20 | 4.08 | 45.0 | 0.362 | 0.0784 | 5.6 |
| 21 | 4.16 | 45.0 | 0.399 | 0.0756 | 8.1 |
| 22 | 4.26 | 44.9 | 0.479 | 0.0688 | 12.2 |
| 23 | 4.51 | 44.7 | 0.334 | 0.0710 | 5.5 |
| 24 | 4.59 | 44.6 | 0.409 | 0.0679 | 8.8 |
| 25 | 4.69 | 44.5 | 0.321 | 0.0594 | 6.0 |
| 26 | 4.76 | 44.5 | 0.323 | 0.0663 | 6.0 |
| 27 | 4.86 | 44.4 | 0.313 | 0.0641 | 4.9 |
| 28 | 4.95 | 44.3 | 0.362 | 0.0633 | 7.6 |
| 29 | 5.01 | 44.2 | 0.217 | 0.0736 | 2.0 |
| 30 | 5.06 | 44.2 | 0.236 | 0.0781 | 2.7 |
| 31 | 5.12 | 44.1 | 0.296 | 0.0875 | 3.8 |
| 32 | 5.19 | 44.1 | 0.383 | 0.0679 | 8.1 |
| 33 | 5.30 | 44.0 | 0.351 | 0.0728 | 5.6 |
| 34 | 5.40 | 43.9 | 0.254 | 0.0769 | 3.6 |
| 35 | 5.47 | 43.8 | 0.384 | 0.0813 | 5.6 |
| 36 | 5.57 | 43.7 | 0.650 | 0.0829 | 16.4 |
| 37 | 5.71 | 43.6 | 0.295 | 0.0908 | 3.1 |
| 38 | 5.79 | 43.5 | 0.356 | 0.0886 | 3.9 |
| 39 | 5.86 | 43.4 | 0.362 | 0.0912 | 4.5 |
| 40 | 6.01 | 43.2 | 0.422 | 0.0951 | 5.9 |
| 41 | 6.18 | 43.0 | 0.692 | 0.0889 | 14.4 |
| 42 | 6.32 | 42.9 | 0.598 | 0.0988 | 9.8 |
| 43 | 6.38 | 42.8 | 0.766 | 0.0962 | 21.4 |
| 44 | 6.57 | 42.6 | 0.759 | 0.0857 | 19.1 |
| 45 | 6.63 | 42.5 | 0.650 | 0.0893 | 11.7 |
| 46 | 6.97 | 42.1 | 1.231 | 0.1124 | 35.6 |
| 47 | 7.14 | 41.9 | 0.548 | 0.1217 | 8.2 |
| 48 | 7.18 | 41.9 | 0.585 | 0.1213 | 10.7 |
| 49 | 7.55 | 41.4 | 0.656 | 0.1602 | 8.0 |
| 50 | 7.61 | 41.3 | 0.468 | 0.1695 | 3.4 |
| 51 | 7.71 | 41.2 | 0.318 | 0.1902 | 1.8 |
| 52 | 7.89 | 40.9 | 0.278 | 0.2112 | 1.3 |
| 53 | 7.97 | 40.8 | 0.576 | 0.2241 | 3.9 |
| 54 | 8.21 | 40.5 | 0.552 | 0.2863 | 2.6 |

The heat capacity comes to 2.38 MJ/(m³ K), and the last column to 1.82 W/(m K). The mean mode moves at 0.51 km/s and has a width of 0.082 THz, against a mean spacing between branches of 8.56/54 = 0.16 THz. Weighted by the particle conductivity, the median speed is 2.08 km/s, the median lifetime 8.4 ps and the median mean free path 17 nm.

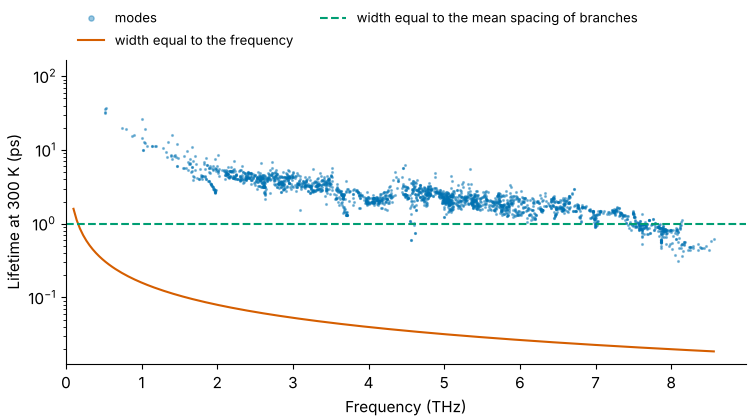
The lifetimes at 300 K of 2,265 modes of S1, picked at random from the mesh's distinct wave vectors. Modes below the dashed line overlap their neighbours, as do some above it where branches crowd. Below the solid line a mode would hardly oscillate, and none of those drawn lies there.

### The conductivity

Conductivities are in W/(m K). x, y and z are the Cartesian axes in which the conventional cell's unit vectors are a = (0.500, −0.866, 0.000), b = (0.500, 0.866, 0.000), c = (0.000, 0.000, 1.000).

| T (K) | xx | yy | zz | yz | xz | xy | Mean as particles | Mean between branches | Mean in total | Width ÷ frequency, capped at 100%, mean by heat capacity |
| --- | --- | --- | --- | --- | --- | --- | --- | --- | --- | --- |
| 50 | 17.998 | 17.998 | 21.835 | 0.000 | 0.000 | 0.000 | 19.181 | 0.096 | 19.277 | 0.1% |
| 100 | 5.438 | 5.438 | 7.973 | 0.000 | 0.000 | 0.000 | 6.140 | 0.143 | 6.283 | 0.5% |
| 150 | 3.298 | 3.298 | 5.212 | 0.000 | 0.000 | 0.000 | 3.762 | 0.174 | 3.936 | 0.7% |
| 200 | 2.439 | 2.439 | 3.983 | 0.000 | 0.000 | 0.000 | 2.757 | 0.197 | 2.954 | 1.0% |
| 300 | 1.676 | 1.676 | 2.788 | 0.000 | 0.000 | 0.000 | 1.819 | 0.228 | 2.047 | 1.5% |
| 400 | 1.322 | 1.322 | 2.191 | 0.000 | 0.000 | 0.000 | 1.363 | 0.249 | 1.612 | 2.1% |
| 500 | 1.118 | 1.118 | 1.831 | 0.000 | 0.000 | 0.000 | 1.091 | 0.264 | 1.355 | 2.6% |
| 600 | 0.985 | 0.985 | 1.590 | 0.000 | 0.000 | 0.000 | 0.910 | 0.277 | 1.187 | 3.1% |
| 750 | 0.857 | 0.857 | 1.348 | 0.000 | 0.000 | 0.000 | 0.729 | 0.291 | 1.020 | 3.9% |
| 900 | 0.773 | 0.773 | 1.186 | 0.000 | 0.000 | 0.000 | 0.608 | 0.303 | 0.911 | 4.6% |

At 300 K the principal values are 1.68, 1.68 and 2.79, and the terms between branches give 11% of the mean. From 300 to 600 K the mean goes as T to the power −0.79, where particles with a classical heat capacity would give −1. The value at 50 K hangs on few modes, and is the least sure.

With the heat capacity C, the mean conductivity gives the diffusivity κ/C, which sets how fast a change of temperature spreads, and the effusivity √(κC), which sets how much heat a surface takes up.

| T (K) | κ (W/(m K)) | C (MJ/(m³ K)) | Diffusivity (mm²/s) | Effusivity (W √s/(m² K)) |
| --- | --- | --- | --- | --- |
| 100 | 6.28 | 1.64 | 3.84 | 3210 |
| 300 | 2.05 | 2.38 | 0.858 | 2210 |
| 600 | 1.19 | 2.48 | 0.478 | 1720 |

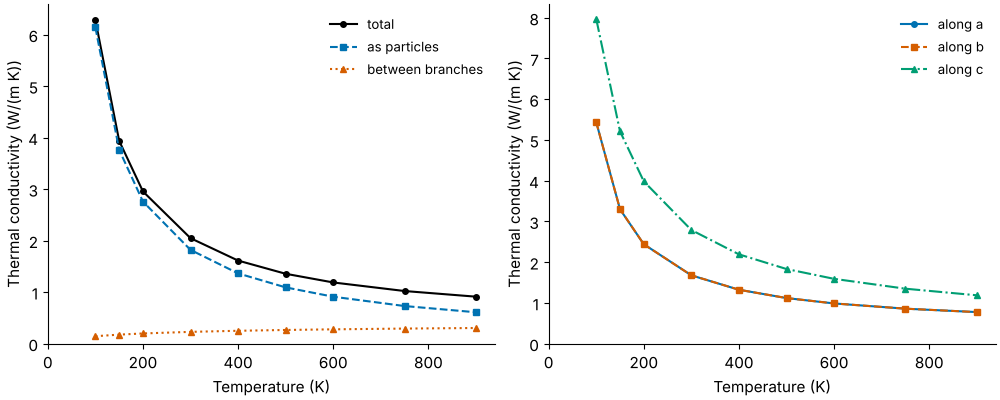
The lattice's thermal conductivity of S1, from the first run (on a mesh, with Lorentzian lines), as the mean over directions with its two parts (left), and in total along the conventional cell's axes (right).

### Which phonons carry it

| Frequency (THz) | Particle conductivity at 300 K (mW/(m K)) |
| --- | --- |
| 0.00 to 0.43 | 0.0 |
| 0.43 to 0.86 | 237.8 |
| 0.86 to 1.28 | 403.4 |
| 1.28 to 1.71 | 393.7 |
| 1.71 to 2.14 | 163.2 |
| 2.14 to 2.57 | 136.6 |
| 2.57 to 3.00 | 107.7 |
| 3.00 to 3.43 | 63.1 |
| 3.43 to 3.85 | 26.6 |
| 3.85 to 4.28 | 24.9 |
| 4.28 to 4.71 | 25.5 |
| 4.71 to 5.14 | 27.5 |
| 5.14 to 5.57 | 32.6 |
| 5.57 to 5.99 | 24.5 |
| 5.99 to 6.42 | 40.2 |
| 6.42 to 6.85 | 50.2 |
| 6.85 to 7.28 | 37.4 |
| 7.28 to 7.71 | 15.7 |
| 7.71 to 8.14 | 6.7 |
| 8.14 to 8.56 | 1.7 |

| Mean free path up to (nm) | Share of the particle conductivity |
| --- | --- |
| 0.48 | 0.8% |
| 0.96 | 3.5% |
| 1.9 | 13.2% |
| 3.9 | 26.1% |
| 7.7 | 36.9% |
| 15 | 46.7% |
| 31 | 65.0% |
| 62 | 76.4% |

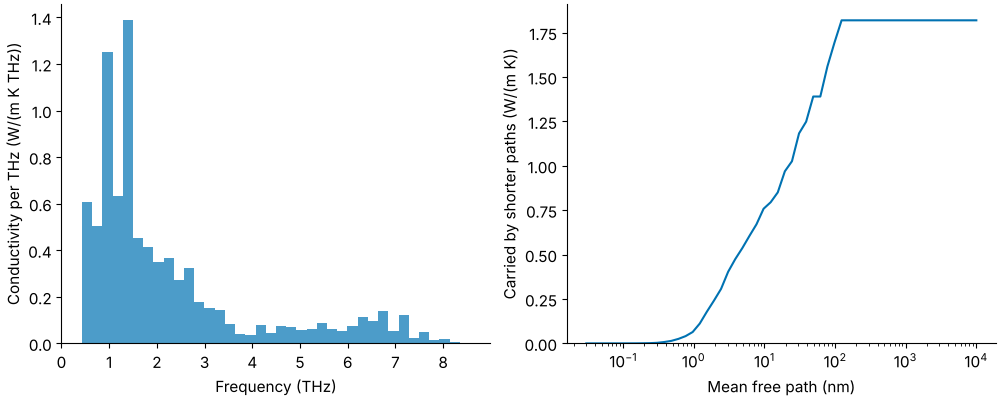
Which phonons of S1 carry the particle part of the conductivity at 300 K, by frequency (left) and accumulated over mean free path (right). Half of it comes from under 1.4 THz, and half from paths shorter than 17 nm.

Walls a distance L apart add a rate of about v/L to each mode. This is the mean conductivity with them, taking the terms between branches as unchanged, beside that of an isotopically pure crystal.

| T (K) | Large crystal | L = 10 nm | L = 30 nm | L = 100 nm | L = 1,000 nm | No isotopes |
| --- | --- | --- | --- | --- | --- | --- |
| 100 | 6.28 | 1.33 | 2.22 | 3.45 | 5.55 | 6.62 |
| 300 | 2.05 | 1.03 | 1.36 | 1.69 | 1.99 | 2.09 |
| 600 | 1.19 | 0.793 | 0.952 | 1.08 | 1.17 | 1.20 |

### Convergence

At 300 K, as means over directions in W/(m K):

| Run | Wave vectors | Range of the constants (Å) | As particles | Between branches | Total |
| --- | --- | --- | --- | --- | --- |
| Main | 396 | 5.69 | 1.819 | 0.228 | 2.047 |
| Coarser mesh | 128 | 5.69 | 1.618 | 0.246 | 1.864 |
| Coarser mesh and shorter range | 128 | 4.70 | 1.731 | 0.243 | 1.974 |

The bar below also uses the test against r²SCAN+rVV10 that was made for the thermal expansion, in which the potential's harmonic forces were 1.01 times DFT's, and its anharmonic ones 1.01 times.

The runs' differences give an error bar on the mean at 300 K. Where the finer mesh gives more, what a mesh misses is taken to go as its spacing. The particle part goes as the harmonic constants to the power 3.5, over the square of the cubic ones, and the coherence roughly as the root of the harmonic ones. Scaling each set to match DFT's forces gives the last two rows.

| Source | Arithmetic | Change (W/(m K)) |
| --- | --- | --- |
| Mesh, carried on to an endless one | (2.047 − 1.864)/(∛(396/128) − 1) | 0.400 |
| Range of the constants | 1.974 − 1.864 | 0.110 |
| The potential against DFT, in the particle part | 1.819 × (1.01²/1.01^3.5 − 1) | −0.027 |
| The potential against DFT, in the coherence | 0.228 × (1/√1.01 − 1) | −0.001 |

The root of the sum of their squares is 0.416 W/(m K).

A finite mesh misses the longest sound waves, and relaxation times treat collisions that keep the crystal momentum as if they resisted the flow. Both tend to make the value too low, and leaving out four-phonon scattering and defects makes it too high.

## The polymorph's values

At 300 K the mean is 2.0 ± 0.4 W/(m K). That bar is the mean's alone, and covers the mesh and the range of the third-order constants, and the potential's difference from DFT. It doesn't cover the harmonic supercell's size, four-phonon scattering, the shift of frequencies with temperature or defects, which may matter more.

At 300 K S1 conducts 1.68, 1.68 and 2.79 W/(m K) along its conventional axes a, b and c. Half of its particle part comes from mean free paths under 17 nm, and grains of 30 nm would bring the mean down to 1.36 W/(m K).

This is the lattice's part alone. If it is a metal, as in the DFT that relaxed it, the electrons carry heat too and scatter the phonons, and both are left out. The values are for a perfect crystal, and assume that the phase survives at each temperature.


